# The electronic properties of each polymorph of K2Rb2AgHgAs6S18

The nominal charges in K2Rb2AgHgAs6S18 are K +1, Rb +1, Ag +1, Hg +1, As +5 and S -2. A search with a learned interatomic potential found its low states, of which a few were chosen to stand for the rest. The states were relaxed in DFT (VASP 6.6.1, r²SCAN+rVV10, PAW, a cutoff of 600 eV, no spin-orbit coupling and no U), keeping their symmetry. They were picked by the potential's energies, as the lowest states of the close polymorphs and of some unlike ones, with samples of the orderings, so some low states are left out. The relaxations used a coarser k-mesh than the final energies and bands. A structure is given by its space group, its conventional cell in Å and degrees, and one atom of each site, with its Wyckoff position and fractional coordinates. Wave vectors and meshes refer to the primitive cell that was calculated, which isn't always the one printed. An atom's neighbours are those within 1.2 times the distance of its nearest, with each distance scaled by the two atoms' covalent radii, and any within the sum of those radii.

The states, with their space group (at a looser tolerance than in the listed structures), their energy in meV per atom above the lowest in DFT and in the learned potential, their volume in Å³/atom, and their r²SCAN+rVV10 gap in eV:
F1-1 (one ordering of polymorph F1), P1: 0.0, 0.0, 26.71, 1.79 (2.95 in the hybrid)
S5 (an ordered state), P1: +0.2, +0.8, 26.33, 1.58 (2.74 in the hybrid)
F1-16 (an ordering of polymorph F1), P1: +1.7, +1.8, 26.79, 1.74 (2.89 in the hybrid)
S62 (an ordered state), P1: +2.3, +3.2, 26.64, 1.69 (2.86 in the hybrid)
S37 (an ordered state), P1: +2.7, +2.5, 26.69, 1.69 (2.86 in the hybrid)
S47 (an ordered state), P1: +2.8, +2.7, 26.55, 1.77 (2.92 in the hybrid)
S105 (an ordered state), P1: +3.9, +3.7, 26.68, 1.62 (2.81 in the hybrid)
S84 (an ordered state), P1: +3.9, +3.5, 26.60, 1.93 (3.13 in the hybrid)
S77 (an ordered state), P1: +4.2, +3.4, 26.70, 1.64 (2.84 in the hybrid)
F1-92 (an ordering of polymorph F1), P1: +4.2, +4.1, 26.46, 1.81 (2.98 in the hybrid)
S113 (an ordered state of polymorph S47), P1: +4.4, +3.9, 26.74, 1.82 (2.97 in the hybrid)
S164 (an ordered state), P1: +4.4, +4.4, 26.65, 1.85 (3.00 in the hybrid)
F1-333 (an ordering of polymorph F1), P1: +7.0, +7.5, 26.93, 1.57 (2.76 in the hybrid)
F1-SQS (a special quasirandom structure of polymorph F1), P1: +13.3, +12.5, 27.48, 1.43 (2.63 in the hybrid)
The hybrid's share of exact exchange is 1/ε∞. For S5, F1-92, F1-16, F1-333, S37, S62, S47, S113, S164, S105, S77 and S84 it was taken from another low structure's ε∞. Any other ordering takes its framework's.

The polymorphs in DFT, with the static energy of the lowest state calculated for each, in meV per atom above the lowest of all and then against the competing mixture:
F1: 0.0, +40.1
S5: +0.2, +40.3
S62: +2.3, +42.4
S37: +2.7, +42.8
S47: +2.8, +42.9
S105: +3.9, +44.0
S84: +3.9, +44.0
S77: +4.2, +44.3
S164: +4.4, +44.5
With the potential's free energies shifted by DFT, the lowest polymorph with DFT and its free energy above the products in meV per atom are F1 at +39.2 at 100 K, F1 at +36.3 at 300 K, F1 at +33.9 at 450 K, F1 at +33.0 at 600 K and F1 at +40.4 at 900 K.

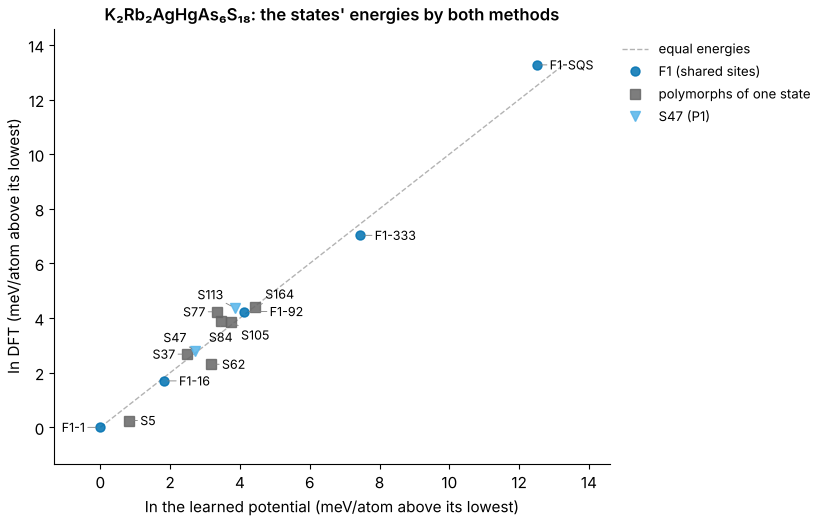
The static energies of the 14 states relaxed in r²SCAN+rVV10 against the learned potential's, by polymorph. Both put F1-1 lowest. After a common shift the two differ by 0.5 meV/atom, as a root mean square.

## Each polymorph's properties

Each polymorph has its own properties, averaged over its own orderings and no others. An ordering's share is the potential's, for all the orderings that it stands for, times the Boltzmann factor of what DFT changes in the energy of its cell. Where one ordering's DFT energy is rough, its polymorph keeps the potential's shares, and DFT moves no weight. An error of 1 meV per atom in a large cell is several kT, so DFT's shares can fall on one ordering by chance, and the average under the potential's own shares follows in brackets. The spread is that over the orderings. The polymorphs' properties are for static structures, with no thermal expansion and no shift of the gap by vibrations.

Polymorph F1 at 100 K: F1-1 100%. That is 1.0 effective orderings, and DFT moved 0.1% of the weight.
volume: 26.71 Å³/atom, spread 0.00 (26.71)
r²SCAN+rVV10 gap: 1.794 eV, spread 0.002 (1.794)
r²SCAN+rVV10 direct gap: 1.805 eV, spread 0.002 (1.805)
gap in the hybrid: 2.954 eV, spread 0.002 (2.954)
mean inverse hole mass: 0.17 per electron mass, spread 0.01 (0.17)
mean inverse electron mass: 0.46 per electron mass, spread 0.00 (0.46)
framework's ε∞: 5.03

Polymorph F1 at 200 K: F1-1 94%, F1-16 6.2%. That is 1.1 effective orderings, and DFT moved 1.8% of the weight.
volume: 26.71 Å³/atom, spread 0.02 (26.71)
r²SCAN+rVV10 gap: 1.790 eV, spread 0.013 (1.792)
r²SCAN+rVV10 direct gap: 1.802 eV, spread 0.013 (1.802)
gap in the hybrid: 2.950 eV, spread 0.015 (2.951)
mean inverse hole mass: 0.16 per electron mass, spread 0.04 (0.16)
mean inverse electron mass: 0.46 per electron mass, spread 0.02 (0.46)
framework's ε∞: 5.03, over 94% of the weight

Polymorph F1 at 300 K: F1-1 80%, F1-16 20%. That is 1.5 effective orderings, and DFT moved 3.7% of the weight.
volume: 26.72 Å³/atom, spread 0.04 (26.72)
r²SCAN+rVV10 gap: 1.784 eV, spread 0.021 (1.786)
r²SCAN+rVV10 direct gap: 1.795 eV, spread 0.021 (1.797)
gap in the hybrid: 2.942 eV, spread 0.025 (2.944)
mean inverse hole mass: 0.14 per electron mass, spread 0.06 (0.15)
mean inverse electron mass: 0.47 per electron mass, spread 0.03 (0.47)
framework's ε∞: 5.03, over 80% of the weight

Polymorph F1 at 450 K: F1-1 59%, F1-16 37%, F1-92 3.3%. That is 2.0 effective orderings, and DFT moved 4.1% of the weight.
volume: 26.73 Å³/atom, spread 0.06 (26.72)
r²SCAN+rVV10 gap: 1.775 eV, spread 0.028 (1.777)
r²SCAN+rVV10 direct gap: 1.787 eV, spread 0.030 (1.790)
gap in the hybrid: 2.931 eV, spread 0.032 (2.934)
mean inverse hole mass: 0.11 per electron mass, spread 0.08 (0.12)
mean inverse electron mass: 0.48 per electron mass, spread 0.04 (0.48)
framework's ε∞: 5.03, over 59% of the weight

Polymorph F1 at 600 K: F1-16 45%, F1-1 44%, F1-92 10%, F1-333 1.8%. That is 2.5 effective orderings, and DFT moved 4.0% of the weight.
volume: 26.72 Å³/atom, spread 0.10 (26.71)
r²SCAN+rVV10 gap: 1.768 eV, spread 0.039 (1.772)
r²SCAN+rVV10 direct gap: 1.784 eV, spread 0.043 (1.788)
gap in the hybrid: 2.925 eV, spread 0.040 (2.929)
mean inverse hole mass: 0.11 per electron mass, spread 0.09 (0.11)
mean inverse electron mass: 0.49 per electron mass, spread 0.06 (0.48)
framework's ε∞: 5.03, over 44% of the weight

Polymorph F1 at 750 K: F1-16 45%, F1-1 32%, F1-92 17%, F1-333 5.7%. That is 2.9 effective orderings, and DFT moved 4.1% of the weight.
volume: 26.71 Å³/atom, spread 0.13 (26.70)
r²SCAN+rVV10 gap: 1.761 eV, spread 0.055 (1.766)
r²SCAN+rVV10 direct gap: 1.781 eV, spread 0.058 (1.788)
gap in the hybrid: 2.919 eV, spread 0.052 (2.924)
mean inverse hole mass: 0.11 per electron mass, spread 0.10 (0.12)
mean inverse electron mass: 0.49 per electron mass, spread 0.08 (0.48)
framework's ε∞: 5.03, over 32% of the weight

Polymorph F1 at 900 K: F1-16 42%, F1-1 24%, F1-92 22%, F1-333 12%. That is 3.4 effective orderings, and DFT moved 4.3% of the weight.
volume: 26.71 Å³/atom, spread 0.15 (26.70)
r²SCAN+rVV10 gap: 1.750 eV, spread 0.071 (1.758)
r²SCAN+rVV10 direct gap: 1.776 eV, spread 0.073 (1.784)
gap in the hybrid: 2.911 eV, spread 0.065 (2.918)
mean inverse hole mass: 0.13 per electron mass, spread 0.11 (0.13)
mean inverse electron mass: 0.49 per electron mass, spread 0.10 (0.48)
framework's ε∞: 5.03, over 24% of the weight

Polymorph F1 at 1050 K: F1-16 37%, F1-92 25%, F1-333 19%, F1-1 18%. That is 3.7 effective orderings, and DFT moved 4.4% of the weight.
volume: 26.72 Å³/atom, spread 0.17 (26.70)
r²SCAN+rVV10 gap: 1.737 eV, spread 0.085 (1.746)
r²SCAN+rVV10 direct gap: 1.767 eV, spread 0.085 (1.776)
gap in the hybrid: 2.900 eV, spread 0.075 (2.909)
mean inverse hole mass: 0.15 per electron mass, spread 0.12 (0.15)
mean inverse electron mass: 0.50 per electron mass, spread 0.11 (0.49)
framework's ε∞: 5.03, over 18% of the weight

Polymorph F1 at 1200 K: F1-16 32%, F1-333 27%, F1-92 27%, F1-1 14%. That is 3.7 effective orderings, and DFT moved 4.5% of the weight.
volume: 26.73 Å³/atom, spread 0.18 (26.71)
r²SCAN+rVV10 gap: 1.723 eV, spread 0.096 (1.733)
r²SCAN+rVV10 direct gap: 1.756 eV, spread 0.094 (1.766)
gap in the hybrid: 2.889 eV, spread 0.084 (2.898)
mean inverse hole mass: 0.17 per electron mass, spread 0.13 (0.17)
mean inverse electron mass: 0.52 per electron mass, spread 0.12 (0.50)
framework's ε∞: 5.03, over 14% of the weight

Polymorph F1 at 1500 K: F1-333 41%, F1-92 26%, F1-16 24%, F1-1 8.7%. That is 3.3 effective orderings, and DFT moved 4.7% of the weight.
volume: 26.75 Å³/atom, spread 0.19 (26.73)
r²SCAN+rVV10 gap: 1.695 eV, spread 0.106 (1.705)
r²SCAN+rVV10 direct gap: 1.733 eV, spread 0.104 (1.743)
gap in the hybrid: 2.866 eV, spread 0.092 (2.875)
mean inverse hole mass: 0.21 per electron mass, spread 0.13 (0.20)
mean inverse electron mass: 0.54 per electron mass, spread 0.13 (0.53)
framework's ε∞: 5.03, over 8.7% of the weight

Polymorph F1 at 1800 K: F1-333 53%, F1-92 23%, F1-16 18%, F1-1 5.8%. That is 2.7 effective orderings, and DFT moved 4.2% of the weight.
volume: 26.78 Å³/atom, spread 0.19 (26.77)
r²SCAN+rVV10 gap: 1.671 eV, spread 0.108 (1.681)
r²SCAN+rVV10 direct gap: 1.712 eV, spread 0.106 (1.722)
gap in the hybrid: 2.846 eV, spread 0.094 (2.855)
mean inverse hole mass: 0.24 per electron mass, spread 0.12 (0.23)
mean inverse electron mass: 0.57 per electron mass, spread 0.13 (0.55)
framework's ε∞: 5.03, over 5.8% of the weight

Polymorph S5, which is taken as one ordered structure:
volume: 26.33 Å³/atom
r²SCAN+rVV10 gap: 1.578 eV
r²SCAN+rVV10 direct gap: 1.578 eV
gap in the hybrid: 2.738 eV
mean inverse hole mass: 0.12 per electron mass
mean inverse electron mass: 0.54 per electron mass

Polymorph S62, which is taken as one ordered structure:
volume: 26.64 Å³/atom
r²SCAN+rVV10 gap: 1.689 eV
r²SCAN+rVV10 direct gap: 1.722 eV
gap in the hybrid: 2.864 eV
mean inverse hole mass: 0.39 per electron mass
mean inverse electron mass: 0.36 per electron mass

Polymorph S37, which is taken as one ordered structure:
volume: 26.69 Å³/atom
r²SCAN+rVV10 gap: 1.685 eV
r²SCAN+rVV10 direct gap: 1.698 eV
gap in the hybrid: 2.858 eV
mean inverse hole mass: 0.25 per electron mass
mean inverse electron mass: 0.56 per electron mass

Polymorph S47 at 100 K, from its state S47 alone, its lowest in free energy:
volume: 26.55 Å³/atom
r²SCAN+rVV10 gap: 1.774 eV
r²SCAN+rVV10 direct gap: 1.797 eV
gap in the hybrid: 2.922 eV
mean inverse hole mass: 0.24 per electron mass
mean inverse electron mass: 0.48 per electron mass

Polymorph S47 at 200 K, from its state S47 alone, its lowest in free energy:
volume: 26.55 Å³/atom
r²SCAN+rVV10 gap: 1.774 eV
r²SCAN+rVV10 direct gap: 1.797 eV
gap in the hybrid: 2.922 eV
mean inverse hole mass: 0.24 per electron mass
mean inverse electron mass: 0.48 per electron mass

Polymorph S47 at 300 K, from its state S47 alone, its lowest in free energy:
volume: 26.55 Å³/atom
r²SCAN+rVV10 gap: 1.774 eV
r²SCAN+rVV10 direct gap: 1.797 eV
gap in the hybrid: 2.922 eV
mean inverse hole mass: 0.24 per electron mass
mean inverse electron mass: 0.48 per electron mass

Polymorph S47 at 450 K, from its state S47 alone, its lowest in free energy:
volume: 26.55 Å³/atom
r²SCAN+rVV10 gap: 1.774 eV
r²SCAN+rVV10 direct gap: 1.797 eV
gap in the hybrid: 2.922 eV
mean inverse hole mass: 0.24 per electron mass
mean inverse electron mass: 0.48 per electron mass

Polymorph S47 at 600 K, from its state S47 alone, its lowest in free energy:
volume: 26.55 Å³/atom
r²SCAN+rVV10 gap: 1.774 eV
r²SCAN+rVV10 direct gap: 1.797 eV
gap in the hybrid: 2.922 eV
mean inverse hole mass: 0.24 per electron mass
mean inverse electron mass: 0.48 per electron mass

Polymorph S47 at 750 K, from its state S113 alone, its lowest in free energy:
volume: 26.74 Å³/atom
r²SCAN+rVV10 gap: 1.816 eV
r²SCAN+rVV10 direct gap: 1.816 eV
gap in the hybrid: 2.971 eV
mean inverse hole mass: 0.34 per electron mass
mean inverse electron mass: 0.58 per electron mass

Polymorph S47 at 900 K, from its state S113 alone, its lowest in free energy:
volume: 26.74 Å³/atom
r²SCAN+rVV10 gap: 1.816 eV
r²SCAN+rVV10 direct gap: 1.816 eV
gap in the hybrid: 2.971 eV
mean inverse hole mass: 0.34 per electron mass
mean inverse electron mass: 0.58 per electron mass

Polymorph S47 at 1050 K, from its state S113 alone, its lowest in free energy:
volume: 26.74 Å³/atom
r²SCAN+rVV10 gap: 1.816 eV
r²SCAN+rVV10 direct gap: 1.816 eV
gap in the hybrid: 2.971 eV
mean inverse hole mass: 0.34 per electron mass
mean inverse electron mass: 0.58 per electron mass

Polymorph S47 at 1200 K, from its state S113 alone, its lowest in free energy:
volume: 26.74 Å³/atom
r²SCAN+rVV10 gap: 1.816 eV
r²SCAN+rVV10 direct gap: 1.816 eV
gap in the hybrid: 2.971 eV
mean inverse hole mass: 0.34 per electron mass
mean inverse electron mass: 0.58 per electron mass

Polymorph S47 at 1500 K, from its state S113 alone, its lowest in free energy:
volume: 26.74 Å³/atom
r²SCAN+rVV10 gap: 1.816 eV
r²SCAN+rVV10 direct gap: 1.816 eV
gap in the hybrid: 2.971 eV
mean inverse hole mass: 0.34 per electron mass
mean inverse electron mass: 0.58 per electron mass

Polymorph S47 at 1800 K, from its state S113 alone, its lowest in free energy:
volume: 26.74 Å³/atom
r²SCAN+rVV10 gap: 1.816 eV
r²SCAN+rVV10 direct gap: 1.816 eV
gap in the hybrid: 2.971 eV
mean inverse hole mass: 0.34 per electron mass
mean inverse electron mass: 0.58 per electron mass

Polymorph S105, which is taken as one ordered structure:
volume: 26.68 Å³/atom
r²SCAN+rVV10 gap: 1.617 eV
r²SCAN+rVV10 direct gap: 1.617 eV
gap in the hybrid: 2.811 eV
mean inverse hole mass: 0.33 per electron mass
mean inverse electron mass: 0.70 per electron mass

Polymorph S84, which is taken as one ordered structure:
volume: 26.60 Å³/atom
r²SCAN+rVV10 gap: 1.931 eV
r²SCAN+rVV10 direct gap: 1.939 eV
gap in the hybrid: 3.133 eV
mean inverse hole mass: 0.33 per electron mass
mean inverse electron mass: 0.32 per electron mass

Polymorph S77, which is taken as one ordered structure:
volume: 26.70 Å³/atom
r²SCAN+rVV10 gap: 1.644 eV
r²SCAN+rVV10 direct gap: 1.768 eV
gap in the hybrid: 2.842 eV
mean inverse hole mass: 0.53 per electron mass
mean inverse electron mass: 0.51 per electron mass

Polymorph S164, which is taken as one ordered structure:
volume: 26.65 Å³/atom
r²SCAN+rVV10 gap: 1.850 eV
r²SCAN+rVV10 direct gap: 1.875 eV
gap in the hybrid: 3.001 eV
mean inverse hole mass: 0.04 per electron mass
mean inverse electron mass: 0.49 per electron mass

The average r²SCAN+rVV10 gap of polymorph F1 at 300 K, as each ordering's share times its value:
F1-1: 0.8007 × 1.794 = 1.4362
F1-16: 0.1961 × 1.742 = 0.3416
F1-92: 0.0032 × 1.813 = 0.0057
The sum is 1.7835 over shares of 1.0000, which gives 1.784 eV.

The average r²SCAN+rVV10 gap of polymorph F1 at 900 K, as each ordering's share times its value:
F1-16: 0.4209 × 1.742 = 0.7332
F1-1: 0.2407 × 1.794 = 0.4317
F1-92: 0.2209 × 1.813 = 0.4006
F1-333: 0.1174 × 1.572 = 0.1846
The sum is 1.7500 over shares of 0.9999, which gives 1.750 eV.

The mean density of states of polymorph F1 at 300 K, per eV and atom, every 0.2 eV from -8 eV, with each ordering's valence top or Fermi level at 0:
0.00 0.00 0.00 0.00 0.02 0.19 0.39 0.46 0.52 0.08 0.09 0.37 0.44 0.53 0.66 0.65 0.58 0.52 0.58 0.65 0.54 0.56 0.53 0.56 0.50 0.57 0.55 0.58 0.55 0.66 0.71 0.72 0.72 0.62 0.77 0.84 0.84 0.83 0.56 0.35 0.18 0.01 0.00 0.00 0.00 0.00 0.00 0.00 0.01 0.07 0.16 0.25 0.45 0.55 0.71 0.80 0.81 0.72 0.61 0.56 0.61 0.61 0.54 0.48 0.24 0.13 0.10 0.22 0.31 0.37 0.46

The mean density of states of polymorph F1 at 900 K, per eV and atom, every 0.2 eV from -8 eV, with each ordering's valence top or Fermi level at 0:
0.00 0.00 0.00 0.00 0.03 0.22 0.41 0.48 0.46 0.08 0.13 0.34 0.47 0.58 0.64 0.62 0.57 0.55 0.60 0.63 0.55 0.56 0.54 0.56 0.50 0.54 0.55 0.58 0.57 0.67 0.70 0.71 0.69 0.66 0.78 0.83 0.85 0.77 0.54 0.37 0.18 0.01 0.00 0.00 0.00 0.00 0.00 0.00 0.02 0.09 0.16 0.25 0.46 0.58 0.72 0.78 0.80 0.73 0.61 0.59 0.61 0.59 0.52 0.43 0.22 0.15 0.14 0.23 0.29 0.35 0.48

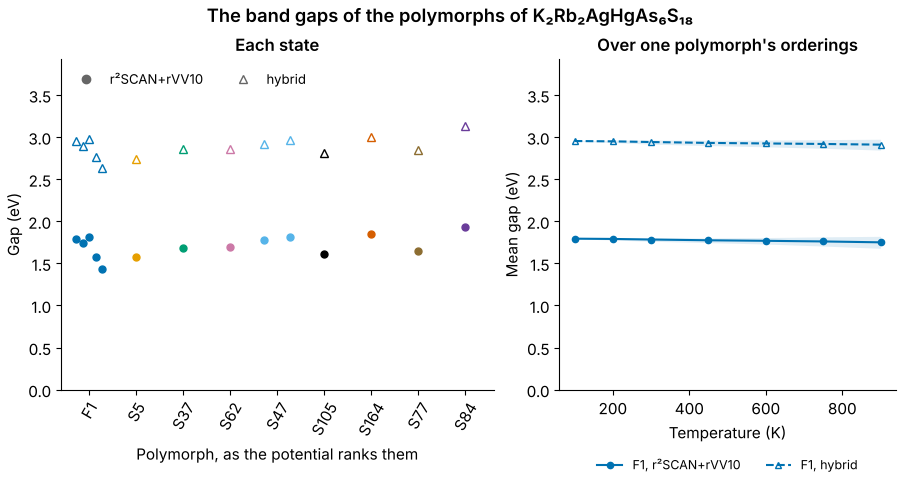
Left, the gaps of each polymorph's states that have DFT, with the hybrid's as triangles; in r²SCAN+rVV10 F1 has 1.43 to 1.81 eV, counting the cell that began quasirandom. Right, each polymorph with shared sites averaged over its own static orderings alone, with their spread shaded. In r²SCAN+rVV10 F1 has 1.78 eV at 300 K and 1.75 at 900 K.

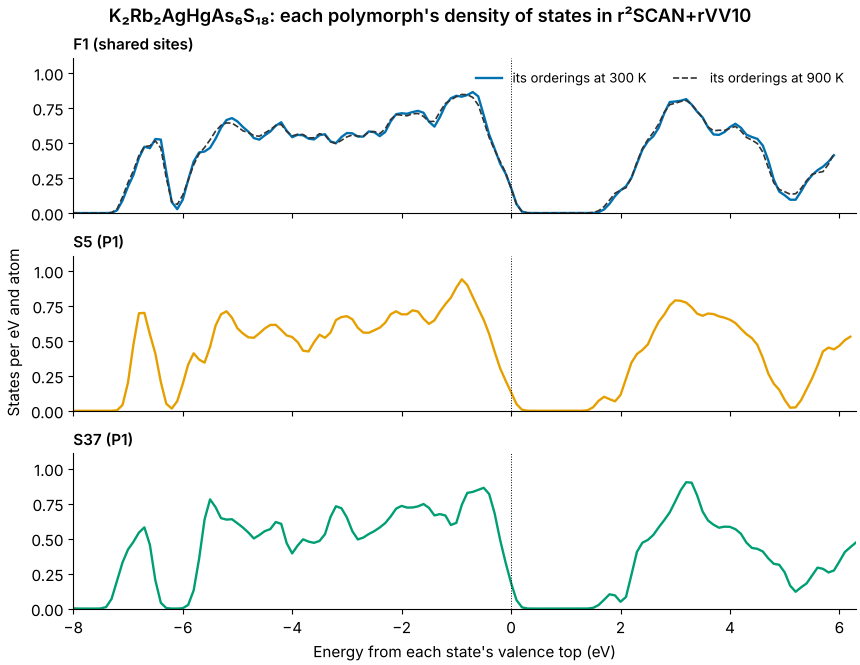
The density of states of F1, S5 and S37, the lowest 3 polymorphs in the potential at 300 K that have DFT. F1 is averaged over its own static orderings, as weighted at 300 and 900 K. Each state's valence top is put at 0, and each is smeared by 0.1 eV.
